# The statistical mechanics of Mn3VSb3O13

The nominal charges in Mn3VSb3O13 are Mn +2, V +5, Sb +5 and O -2. This works out the orderings within each of its polymorphs, which polymorph is lowest at each temperature, and whether it would split into other compounds. These energies come from a learned interatomic potential, not from DFT, and are for static structures at zero pressure. Heights are in meV per atom above the lowest state that the search found. A structure is given by its space group, its conventional cell in Å and degrees, and one atom of each site, with its Wyckoff position and fractional coordinates. Wave vectors and meshes refer to the primitive cell that was calculated, which isn't always the one printed. An atom's neighbours are those within 1.2 times the distance of its nearest, with each distance scaled by the two atoms' covalent radii, and any within the sum of those radii.

## Exchanges

The energy in eV to exchange two atoms and relax, from the cheapest to the dearest exchange tried:
In S1, in a cell of 60 atoms: V with Mn, 0.91 to 2.04; V with Sb, 0.62 to 0.96; Mn with Sb, 0.85 to 3.00.
In S3, in a cell of 40 atoms: V with Mn, -0.13 to 1.57; V with Sb, 0.71 to 1.06; Mn with Sb, 1.08 to 2.30.
In S4, in a cell of 40 atoms: V with Mn, 1.43 to 2.32; V with Sb, 1.06 to 1.57; Mn with Sb, 0.37 to 2.89.
In S5, in a cell of 60 atoms: V with Mn, 0.67 to 2.01; V with Sb, 0.34 to 0.90; Mn with Sb, 0.47 to 2.61.

## Framework F1

Framework F1 was taken from state S3. In its cell of 40 atoms, V and Mn share sites, which gives 28 arrangements. With the shared sites taken as alike it has space group P-1, and 2 symmetry operations map the cell on itself. Symmetry leaves 16 distinct ones, and all were relaxed.

At 300 K, kT = 0.02585 eV. For F1, the 10 largest terms g exp(−ΔE/kT), with ΔE in eV for the cell of 40 atoms above its lowest ordering, and g the number of arrangements that an ordering stands for:
1 × exp(−0.0000/0.02585) = 1
2 × exp(−0.1259/0.02585) = 0.01533
1 × exp(−0.1733/0.02585) = 0.001228
2 × exp(−0.8953/0.02585) = 1.821e-15
2 × exp(−1.1567/0.02585) = 7.407e-20
2 × exp(−1.3054/0.02585) = 2.351e-22
2 × exp(−1.3418/0.02585) = 5.752e-23
2 × exp(−1.3799/0.02585) = 1.318e-23
2 × exp(−1.4338/0.02585) = 1.638e-24
2 × exp(−1.4806/0.02585) = 2.684e-25
The other 6 orderings add 0.
Z = 1.017, so F = −kT ln Z = -0.0004 eV for the cell, or -0.01 meV/atom. The mean ΔE is 0.0021 eV, so S = ln Z + ⟨ΔE⟩/kT = 0.016 + 0.082 = 0.098 k for the cell, against ln 28 = 3.332 k for a random arrangement.

At 900 K, kT = 0.07756 eV. For F1, the 10 largest terms g exp(−ΔE/kT), with ΔE in eV for the cell of 40 atoms above its lowest ordering, and g the number of arrangements that an ordering stands for:
1 × exp(−0.0000/0.07756) = 1
2 × exp(−0.1259/0.07756) = 0.3944
1 × exp(−0.1733/0.07756) = 0.1071
2 × exp(−0.8953/0.07756) = 1.938e-05
2 × exp(−1.1567/0.07756) = 6.667e-07
2 × exp(−1.3054/0.07756) = 9.797e-08
2 × exp(−1.3418/0.07756) = 6.127e-08
2 × exp(−1.3799/0.07756) = 3.75e-08
2 × exp(−1.4338/0.07756) = 1.871e-08
2 × exp(−1.4806/0.07756) = 1.024e-08
The other 6 orderings add 3.93e-09.
Z = 1.501, so F = −kT ln Z = -0.0315 eV for the cell, or -0.79 meV/atom. The mean ΔE is 0.0454 eV, so S = ln Z + ⟨ΔE⟩/kT = 0.406 + 0.586 = 0.992 k for the cell, against ln 28 = 3.332 k for a random arrangement.

For F1 against temperature: the mean energy and the free energy of the arrangements (meV/atom above the lowest state, without vibrations), their entropy and heat capacity (k per atom), the lowest ordering's share, and the Warren–Cowley parameters of nearest shared sites (V-Mn), which are negative where unlike neighbours are commoner than by chance. Where the atoms' sizes differ much, that shell can miss the longer bonds, and since the parameters are normalised by the overall composition they can then pass their usual bounds. An ordering's symmetry copies count as arrangements here. A random arrangement's entropy is 0.083 k per atom.
100 K: E +2.6, F +2.6, S 0.000, C 0.000, lowest 100%, α -0.52
200 K: E +2.6, F +2.6, S 0.000, C 0.002, lowest 100%, α -0.52
300 K: E +2.6, F +2.6, S 0.002, C 0.010, lowest 98%, α -0.53
450 K: E +2.9, F +2.5, S 0.009, C 0.022, lowest 92%, α -0.54
600 K: E +3.2, F +2.3, S 0.016, C 0.025, lowest 83%, α -0.56
750 K: E +3.5, F +2.1, S 0.021, C 0.022, lowest 74%, α -0.58
900 K: E +3.7, F +1.8, S 0.025, C 0.018, lowest 67%, α -0.60
1050 K: E +3.9, F +1.5, S 0.027, C 0.014, lowest 61%, α -0.62
1200 K: E +4.1, F +1.1, S 0.029, C 0.012, lowest 56%, α -0.63
1500 K: E +4.4, F +0.3, S 0.031, C 0.009, lowest 50%, α -0.64
1800 K: E +4.6, F -0.5, S 0.033, C 0.009, lowest 45%, α -0.66

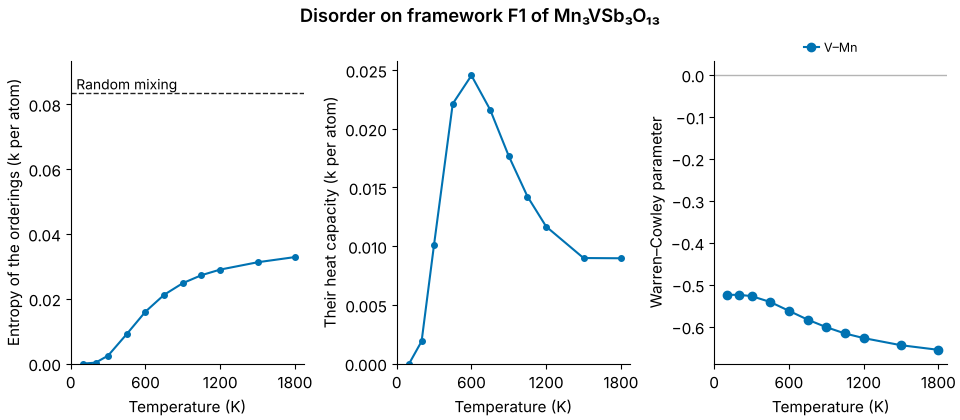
The orderings of framework F1 in equilibrium, without vibrations. Their entropy is 0.002 k per atom at 300 K and 0.025 at 900 K, against 0.083 for random mixing. A negative Warren–Cowley parameter means that unlike neighbours are commoner than by chance.

The lowest ordering of F1:
P-1; a 5.204, b 9.603, c 9.947, α 109.7, β 94.1, γ 95.6
Mn 2i 0.625 0.612 0.636
Mn 2i 0.820 0.178 0.316
Mn 2i 0.810 0.186 0.822
V 2i 0.917 0.538 0.362
Sb 2i 0.271 0.097 0.538
Sb 2i 0.723 0.901 0.961
Sb 2i 0.662 0.612 0.127
O 2i 0.973 0.631 0.725
O 2i 0.589 0.511 0.267
O 2i 0.539 0.782 0.775
O 2i 0.038 0.949 0.872
O 2i 0.152 0.263 0.487
O 2i 0.965 0.040 0.632
O 2i 0.414 0.916 0.563
O 2i 0.730 0.443 0.492
O 2i 0.582 0.077 0.930
O 2i 0.999 0.645 0.239
O 2i 0.550 0.788 0.273
O 2i 0.169 0.255 0.969
O 2i 0.683 0.417 0.975
Mn has 5 or 6 O at 1.87–2.42 Å (uncounted ones from 2.28); V has 5 O at 1.74–2.08 Å, not counting any longer bonds; Sb has 6 O at 1.94–2.04 Å.
Volume 11.57 Å³/atom. Energy +2.6 meV/atom.

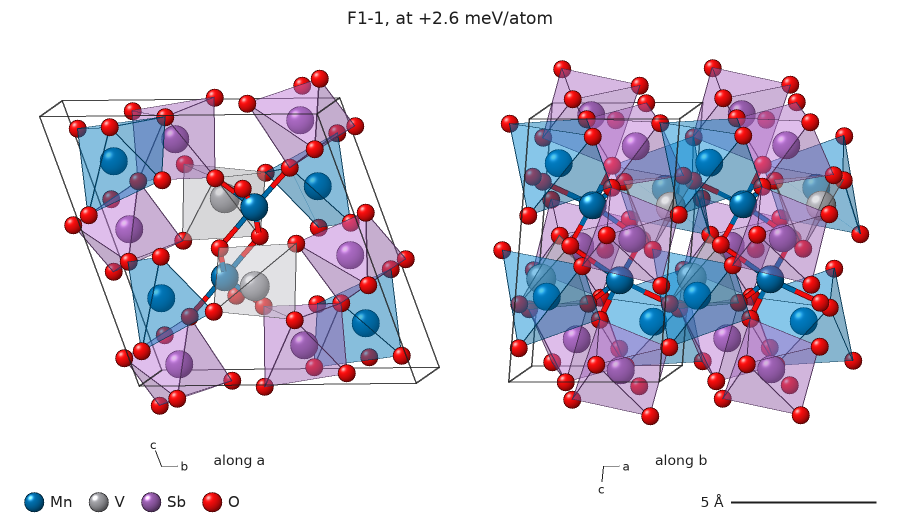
F1-1, at +2.6 meV/atom, seen along a (left) and along b (right), with its conventional cell outlined. Polyhedra are drawn round Mn, V and Sb where four to nine neighbours enclose it.

The special quasirandom structure of F1, relaxed:
P1; a 5.208, b 9.579, c 9.912, α 110.1, β 92.5, γ 95.8
Mn 0.857 0.961 0.103
Mn 0.044 0.545 0.779
Mn 0.602 0.745 0.825
Mn 0.409 0.162 0.142
Mn 0.034 0.539 0.280
Mn 0.306 0.804 0.089
V 0.141 0.893 0.821
V 0.427 0.150 0.630
Sb 0.507 0.445 0.995
Sb 0.951 0.257 0.423
Sb 0.893 0.965 0.583
Sb 0.496 0.456 0.500
Sb 0.963 0.255 0.917
Sb 0.560 0.743 0.327
O 0.189 0.986 0.185
O 0.820 0.869 0.725
O 0.770 0.138 0.241
O 0.267 0.305 0.332
O 0.265 0.728 0.732
O 0.383 0.608 0.944
O 0.192 0.393 0.084
O 0.647 0.265 0.020
O 0.944 0.792 0.939
O 0.082 0.090 0.965
O 0.489 0.912 0.972
O 0.808 0.431 0.394
O 0.684 0.571 0.683
O 0.232 0.999 0.689
O 0.664 0.840 0.198
O 0.773 0.144 0.730
O 0.288 0.296 0.816
O 0.222 0.713 0.228
O 0.390 0.613 0.431
O 0.178 0.410 0.590
O 0.628 0.271 0.533
O 0.893 0.768 0.436
O 0.079 0.107 0.500
O 0.552 0.954 0.488
O 0.827 0.436 0.894
O 0.671 0.557 0.186
Mn has 5 or 6 O at 1.84–2.50 Å (uncounted ones from 2.30); V has 5 or 6 O at 1.73–2.11 Å, not counting any longer bonds; Sb has 6 O at 1.89–2.11 Å.
Volume 11.50 Å³/atom. Energy +37.1 meV/atom.

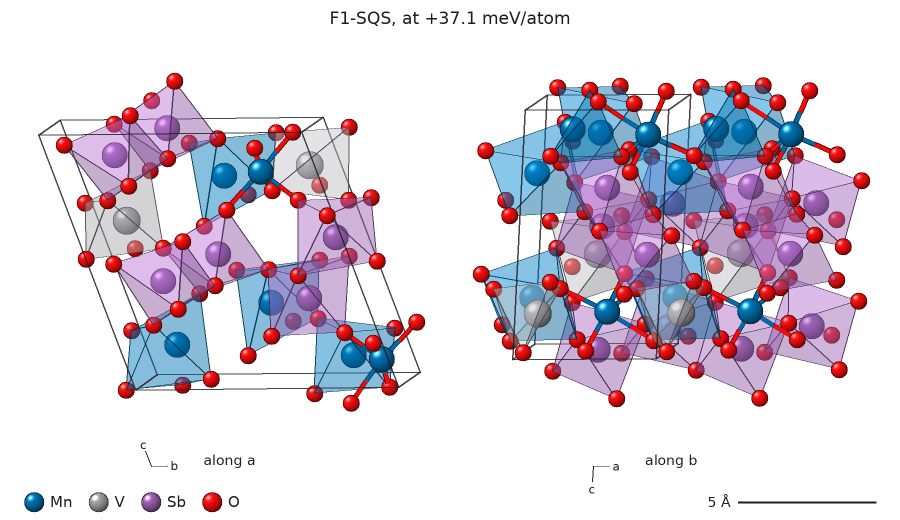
F1-SQS, at +37.1 meV/atom, seen along a (left) and along b (right), with its conventional cell outlined. Polyhedra are drawn round Mn, V and Sb where four to nine neighbours enclose it.

## Framework F2

Framework F2 was taken from state S4. In its cell of 40 atoms, Mn and Sb share sites, which gives 924 arrangements. With the shared sites taken as alike it has space group P1, and 1 symmetry operations map the cell on itself. Symmetry leaves 924 distinct ones, and all were relaxed. In 2 the atoms left the framework as they relaxed.

At 300 K, kT = 0.02585 eV. For F2, the 10 largest terms g exp(−ΔE/kT), with ΔE in eV for the cell of 40 atoms above its lowest ordering, and g the number of arrangements that an ordering stands for:
1 × exp(−0.0000/0.02585) = 1
1 × exp(−0.3665/0.02585) = 6.962e-07
1 × exp(−0.3840/0.02585) = 3.541e-07
1 × exp(−0.9090/0.02585) = 5.372e-16
1 × exp(−0.9321/0.02585) = 2.197e-16
1 × exp(−1.0036/0.02585) = 1.383e-17
1 × exp(−1.0716/0.02585) = 9.967e-19
1 × exp(−1.1576/0.02585) = 3.574e-20
1 × exp(−1.2327/0.02585) = 1.955e-21
1 × exp(−1.2328/0.02585) = 1.949e-21
The other 914 orderings add 0.
Z = 1, so F = −kT ln Z = 0.0000 eV for the cell, or 0.00 meV/atom. The mean ΔE is 0.0000 eV, so S = ln Z + ⟨ΔE⟩/kT = 0.000 + 0.000 = 0.000 k for the cell, against ln 924 = 6.829 k for a random arrangement.

At 900 K, kT = 0.07756 eV. For F2, the 10 largest terms g exp(−ΔE/kT), with ΔE in eV for the cell of 40 atoms above its lowest ordering, and g the number of arrangements that an ordering stands for:
1 × exp(−0.0000/0.07756) = 1
1 × exp(−0.3665/0.07756) = 0.008863
1 × exp(−0.3840/0.07756) = 0.007074
1 × exp(−0.9090/0.07756) = 8.129e-06
1 × exp(−0.9321/0.07756) = 6.034e-06
1 × exp(−1.0036/0.07756) = 2.401e-06
1 × exp(−1.0716/0.07756) = 9.989e-07
1 × exp(−1.1576/0.07756) = 3.294e-07
1 × exp(−1.2327/0.07756) = 1.25e-07
1 × exp(−1.2328/0.07756) = 1.249e-07
The other 914 orderings add 3.383e-08.
Z = 1.016, so F = −kT ln Z = -0.0012 eV for the cell, or -0.03 meV/atom. The mean ΔE is 0.0059 eV, so S = ln Z + ⟨ΔE⟩/kT = 0.016 + 0.076 = 0.092 k for the cell, against ln 924 = 6.829 k for a random arrangement.

For F2 against temperature: the mean energy and the free energy of the arrangements (meV/atom above the lowest state, without vibrations), their entropy and heat capacity (k per atom), the lowest ordering's share, and the Warren–Cowley parameters of nearest shared sites (Mn-Sb), which are negative where unlike neighbours are commoner than by chance. Where the atoms' sizes differ much, that shell can miss the longer bonds, and since the parameters are normalised by the overall composition they can then pass their usual bounds. An ordering's symmetry copies count as arrangements here. A random arrangement's entropy is 0.171 k per atom.
100 K: E +6.2, F +6.2, S 0.000, C 0.000, lowest 100%, α -0.48
200 K: E +6.2, F +6.2, S 0.000, C 0.000, lowest 100%, α -0.48
300 K: E +6.2, F +6.2, S 0.000, C 0.000, lowest 100%, α -0.48
450 K: E +6.2, F +6.2, S 0.000, C 0.000, lowest 100%, α -0.48
600 K: E +6.2, F +6.2, S 0.000, C 0.002, lowest 100%, α -0.48
750 K: E +6.2, F +6.2, S 0.001, C 0.005, lowest 99%, α -0.48
900 K: E +6.3, F +6.1, S 0.002, C 0.009, lowest 98%, α -0.48
1050 K: E +6.5, F +6.1, S 0.004, C 0.013, lowest 97%, α -0.48
1200 K: E +6.7, F +6.0, S 0.006, C 0.017, lowest 95%, α -0.48
1500 K: E +7.2, F +5.8, S 0.010, C 0.022, lowest 90%, α -0.47
1800 K: E +7.8, F +5.5, S 0.015, C 0.026, lowest 84%, α -0.46

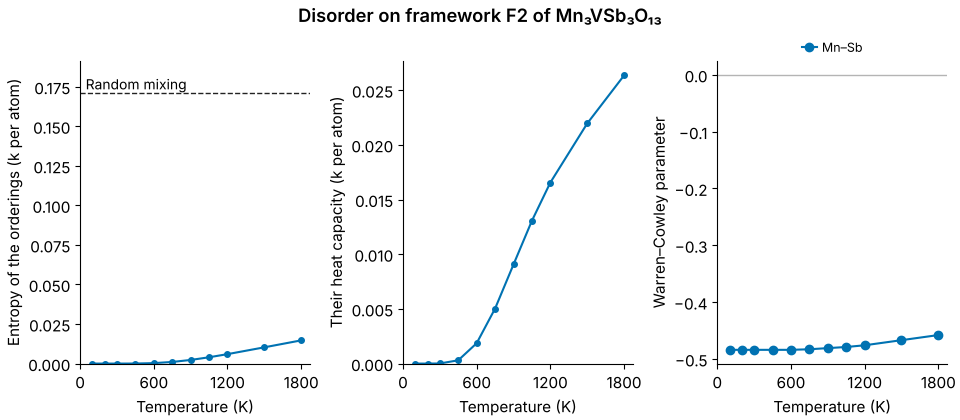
The orderings of framework F2 in equilibrium, without vibrations. Their entropy is 0.000 k per atom at 300 K and 0.002 at 900 K, against 0.171 for random mixing. A negative Warren–Cowley parameter means that unlike neighbours are commoner than by chance.

The lowest ordering of F2:
P1; a 5.235, b 9.730, c 9.913, α 108.7, β 94.2, γ 98.0
Mn 0.041 0.529 0.263
Mn 0.146 0.917 0.854
Mn 0.420 0.164 0.143
Mn 0.051 0.534 0.773
Mn 0.274 0.784 0.549
Mn 0.409 0.169 0.640
V 0.869 0.959 0.128
V 0.573 0.736 0.308
Sb 0.519 0.449 0.993
Sb 0.953 0.259 0.426
Sb 0.856 0.966 0.589
Sb 0.513 0.450 0.495
Sb 0.959 0.258 0.921
Sb 0.592 0.749 0.836
O 0.176 0.998 0.194
O 0.737 0.852 0.211
O 0.767 0.136 0.241
O 0.270 0.298 0.332
O 0.274 0.710 0.235
O 0.406 0.600 0.427
O 0.204 0.400 0.086
O 0.654 0.274 0.028
O 0.914 0.782 0.450
O 0.068 0.097 0.979
O 0.524 0.926 0.477
O 0.822 0.432 0.390
O 0.699 0.570 0.176
O 0.202 0.993 0.698
O 0.745 0.860 0.720
O 0.765 0.139 0.735
O 0.272 0.305 0.827
O 0.241 0.731 0.739
O 0.420 0.604 0.922
O 0.198 0.408 0.589
O 0.651 0.284 0.537
O 0.934 0.801 0.950
O 0.044 0.106 0.500
O 0.525 0.930 0.978
O 0.827 0.430 0.887
O 0.690 0.577 0.686
Mn has 5 or 6 O at 1.91–2.50 Å (uncounted ones from 2.29); V has 5 or 6 O at 1.63–2.18 Å, not counting any longer bonds; Sb has 6 O at 1.91–2.04 Å.
Volume 11.74 Å³/atom. Energy +6.2 meV/atom.

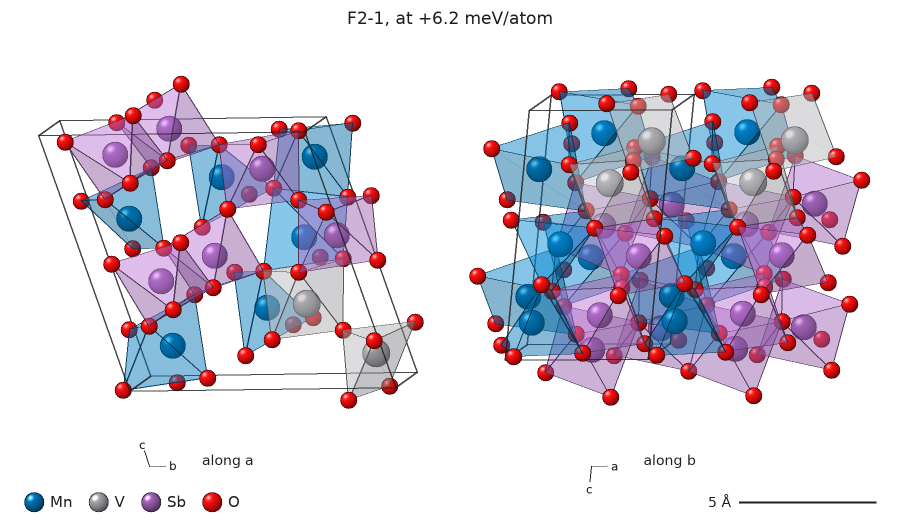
F2-1, at +6.2 meV/atom, seen along a (left) and along b (right), with its conventional cell outlined. Polyhedra are drawn round Mn, V and Sb.

The special quasirandom structure of F2, relaxed:
P1; a 5.178, b 9.877, c 10.213, α 108.9, β 96.2, γ 97.2
Mn 0.006 0.476 0.236
Mn 0.515 0.445 0.001
Mn 0.173 0.923 0.863
Mn 0.972 0.265 0.923
Mn 0.604 0.740 0.821
Mn 0.433 0.211 0.676
V 0.857 0.942 0.123
V 0.545 0.716 0.284
Sb 0.929 0.257 0.431
Sb 0.454 0.166 0.122
Sb 0.872 0.981 0.593
Sb 0.087 0.522 0.804
Sb 0.493 0.448 0.494
Sb 0.326 0.801 0.569
O 0.168 0.993 0.190
O 0.738 0.828 0.199
O 0.763 0.116 0.253
O 0.217 0.321 0.340
O 0.246 0.690 0.210
O 0.383 0.617 0.434
O 0.211 0.390 0.076
O 0.717 0.269 0.039
O 0.981 0.799 0.472
O 0.110 0.103 0.959
O 0.531 0.903 0.462
O 0.778 0.417 0.381
O 0.684 0.556 0.184
O 0.230 0.993 0.698
O 0.683 0.855 0.689
O 0.775 0.141 0.733
O 0.254 0.337 0.830
O 0.243 0.741 0.728
O 0.457 0.621 0.912
O 0.182 0.405 0.594
O 0.618 0.272 0.527
O 0.926 0.821 0.943
O 0.052 0.111 0.507
O 0.529 0.972 0.000
O 0.809 0.414 0.893
O 0.686 0.573 0.663
Mn has 5 or 6 O at 1.82–2.43 Å (uncounted ones from 2.52); V has 4 or 5 O at 1.60–2.14 Å, not counting any longer bonds; Sb has 4 or 6 O at 1.86–2.22 Å.
Volume 12.10 Å³/atom. Energy +131.3 meV/atom.

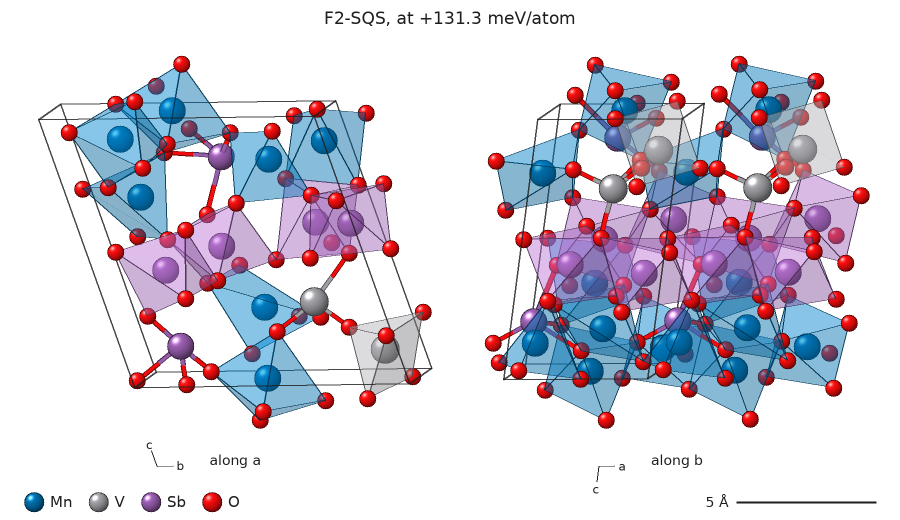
F2-SQS, at +131.3 meV/atom, seen along a (left) and along b (right), with its conventional cell outlined. Polyhedra are drawn round Mn, V and Sb where four to nine neighbours enclose it.

## Framework F3

Framework F3 was taken from state S5. In its cell of 60 atoms, V, Mn and Sb share sites, which gives 64664600 arrangements. With the shared sites taken as alike it has space group P1, and 3 symmetry operations map the cell on itself. 815 distinct ones were relaxed. A lattice cluster expansion proposed most of them, by importance sampling, but every energy is the potential's own.

At 300 K, kT = 0.02585 eV. For F3, the 10 largest terms g exp(−ΔE/kT), with ΔE in eV for the cell of 60 atoms above its lowest ordering, and g the number of arrangements that an ordering stands for:
1 × exp(−0.0000/0.02585) = 1
1.535 × exp(−0.5105/0.02585) = 4.068e-09
3 × exp(−0.5537/0.02585) = 1.495e-09
3 × exp(−0.6156/0.02585) = 1.366e-10
3 × exp(−0.6172/0.02585) = 1.286e-10
3 × exp(−0.6896/0.02585) = 7.811e-12
3 × exp(−0.7055/0.02585) = 4.223e-12
3 × exp(−0.7256/0.02585) = 1.94e-12
3 × exp(−0.7346/0.02585) = 1.37e-12
3 × exp(−0.7355/0.02585) = 1.32e-12
The other 805 orderings add 1.543e-12.
Z = 1, so F = −kT ln Z = 0.0000 eV for the cell, or 0.00 meV/atom. The mean ΔE is 0.0000 eV, so S = ln Z + ⟨ΔE⟩/kT = 0.000 + 0.000 = 0.000 k for the cell, against ln 64664600 = 17.985 k for a random arrangement.

At 900 K, kT = 0.07756 eV. For F3, the 10 largest terms g exp(−ΔE/kT), with ΔE in eV for the cell of 60 atoms above its lowest ordering, and g the number of arrangements that an ordering stands for:
1 × exp(−0.0000/0.07756) = 1
3 × exp(−0.5537/0.07756) = 0.002379
1.535 × exp(−0.5105/0.07756) = 0.002124
3 × exp(−0.6156/0.07756) = 0.001071
3 × exp(−0.6172/0.07756) = 0.00105
3 × exp(−0.6896/0.07756) = 0.0004127
3 × exp(−0.7055/0.07756) = 0.0003362
3 × exp(−0.7256/0.07756) = 0.0002594
3 × exp(−0.7346/0.07756) = 0.000231
3 × exp(−0.7355/0.07756) = 0.0002282
The other 805 orderings add 0.001068.
Z = 1.009, so F = −kT ln Z = -0.0007 eV for the cell, or -0.01 meV/atom. The mean ΔE is 0.0057 eV, so S = ln Z + ⟨ΔE⟩/kT = 0.009 + 0.073 = 0.082 k for the cell, against ln 64664600 = 17.985 k for a random arrangement.

For F3 against temperature: the mean energy and the free energy of the arrangements (meV/atom above the lowest state, without vibrations), their entropy and heat capacity (k per atom), the lowest ordering's share, and the Warren–Cowley parameters of nearest shared sites (V-Mn, V-Sb, Mn-Sb), which are negative where unlike neighbours are commoner than by chance. Where the atoms' sizes differ much, that shell can miss the longer bonds, and since the parameters are normalised by the overall composition they can then pass their usual bounds. An ordering's symmetry copies count as arrangements here. A random arrangement's entropy is 0.300 k per atom.
100 K: E +0.2, F +0.2, S 0.000, C 0.000, lowest 100%, α -0.32 -0.32 0.04
200 K: E +0.2, F +0.2, S 0.000, C 0.000, lowest 100%, α -0.32 -0.32 0.04
300 K: E +0.2, F +0.2, S 0.000, C 0.000, lowest 100%, α -0.32 -0.32 0.04
450 K: E +0.2, F +0.2, S 0.000, C 0.000, lowest 100%, α -0.32 -0.32 0.04
600 K: E +0.2, F +0.2, S 0.000, C 0.000, lowest 100%, α -0.32 -0.32 0.04
750 K: E +0.2, F +0.2, S 0.000, C 0.003, lowest 100%, α -0.32 -0.32 0.04
900 K: E +0.3, F +0.2, S 0.001, C 0.010, lowest 99%, α -0.32 -0.32 0.04
1050 K: E +0.5, F +0.2, S 0.004, C 0.027, lowest 97%, α -0.32 -0.32 0.04
1200 K: E +1.1, F +0.1, S 0.010, C 0.058, lowest 93%, α -0.32 -0.31 0.04; 2.0% rests on samples worth 3 independent ones
1500 K: E +3.8, F -0.4, S 0.032, C 0.153, lowest 74%, α -0.31 -0.26 0.04; 9.4% rests on samples worth 6 independent ones
1800 K: E +8.6, F -1.7, S 0.066, C 0.207, lowest 48%, α -0.31 -0.20 0.02; 25% rests on samples worth 8 independent ones

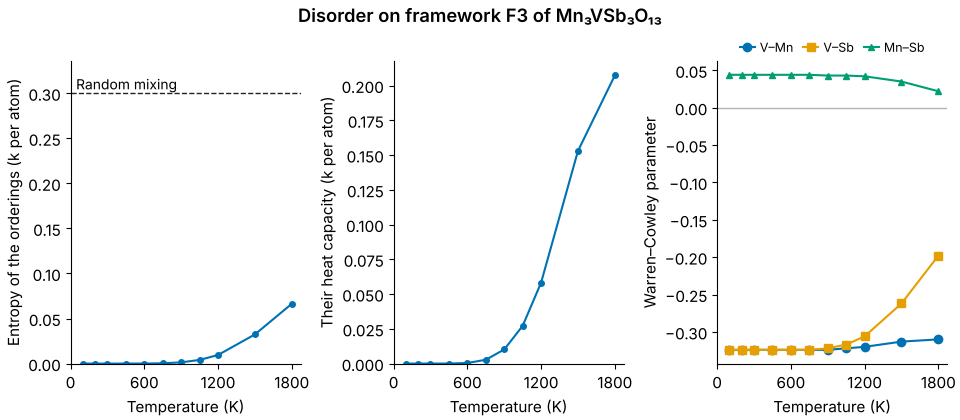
The orderings of framework F3 in equilibrium, without vibrations. Their entropy is 0.000 k per atom at 300 K and 0.001 at 900 K, against 0.300 for random mixing. A negative Warren–Cowley parameter means that unlike neighbours are commoner than by chance.

The lowest ordering of F3:
P1; a 4.917, b 5.210, c 9.388, α 79.8, β 78.2, γ 86.9
Mn 0.000 0.044 0.457
Mn 0.107 0.613 0.259
Mn 0.885 0.407 0.820
V 0.636 0.303 0.198
Sb 0.782 0.873 0.033
Sb 0.468 0.505 0.543
Sb 0.415 0.944 0.738
O 0.619 0.218 0.008
O 0.466 0.667 0.149
O 0.672 0.770 0.858
O 0.654 0.261 0.686
O 0.316 0.225 0.292
O 0.762 0.408 0.379
O 0.233 0.186 0.592
O 0.227 0.630 0.720
O 0.865 0.984 0.214
O 0.121 0.040 0.893
O 0.971 0.542 0.090
O 0.665 0.812 0.565
O 0.214 0.688 0.428
Mn has 5 O at 1.86–2.26 Å (uncounted ones from 2.24); V has 6 O at 1.67–2.10 Å; Sb has 6 O at 1.92–2.03 Å.
Volume 11.58 Å³/atom. Energy +0.2 meV/atom.

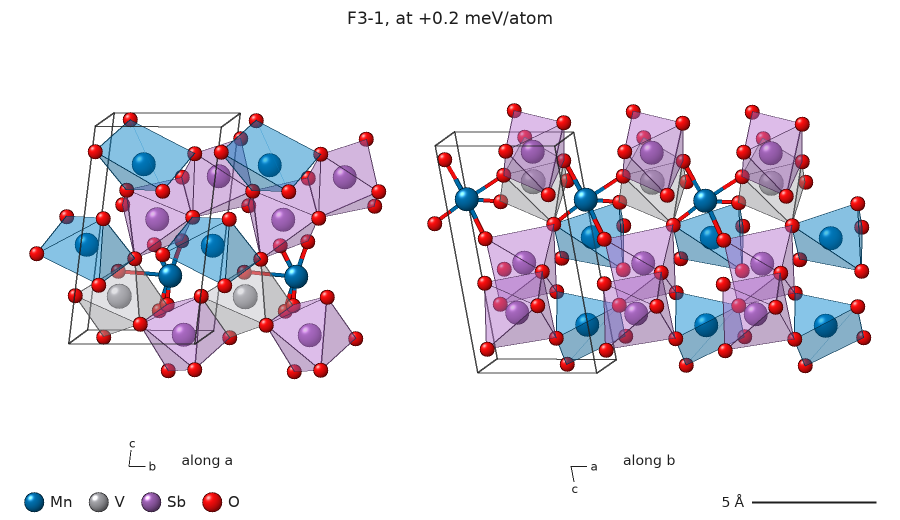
F3-1, at +0.2 meV/atom, seen along a (left) and along b (right), with its conventional cell outlined. Polyhedra are drawn round Mn, V and Sb where four to nine neighbours enclose it.

The special quasirandom structure of F3, relaxed:
P1; a 7.450, b 9.793, c 10.724, α 69.6, β 73.4, γ 85.6
Mn 0.481 0.263 0.075
Mn 0.514 0.197 0.819
Mn 0.168 0.799 0.563
Mn 0.468 0.491 0.516
Mn 0.983 0.559 0.503
Mn 0.660 0.532 0.174
Mn 0.304 0.738 0.271
Mn 0.780 0.266 0.419
Mn 0.841 0.207 0.147
V 0.787 0.456 0.865
V 0.664 0.715 0.606
V 0.135 0.274 0.742
Sb 0.158 0.035 0.014
Sb 0.318 0.544 0.827
Sb 0.986 0.727 0.928
Sb 0.818 0.022 0.681
Sb 0.179 0.208 0.483
Sb 0.836 0.812 0.231
Sb 0.498 0.007 0.353
Sb 0.151 0.453 0.203
Sb 0.503 0.810 0.922
O 0.667 0.990 0.870
O 0.349 0.162 0.011
O 0.986 0.858 0.743
O 0.389 0.684 0.637
O 0.659 0.298 0.877
O 0.344 0.386 0.755
O 0.593 0.585 0.799
O 0.253 0.722 0.881
O 0.009 0.202 0.946
O 0.664 0.882 0.657
O 0.305 0.082 0.821
O 0.033 0.552 0.863
O 0.304 0.429 0.023
O 0.307 0.021 0.515
O 0.021 0.144 0.683
O 0.671 0.847 0.398
O 0.015 0.695 0.303
O 0.308 0.299 0.566
O 0.036 0.398 0.417
O 0.248 0.607 0.452
O 0.928 0.704 0.581
O 0.670 0.199 0.631
O 0.308 0.888 0.348
O 0.958 0.103 0.480
O 0.711 0.564 0.541
O 0.987 0.412 0.707
O 0.972 0.994 0.194
O 0.658 0.142 0.358
O 0.319 0.871 0.081
O 0.723 0.674 0.983
O 0.963 0.311 0.235
O 0.670 0.389 0.076
O 0.972 0.590 0.119
O 0.629 0.717 0.222
O 0.304 0.273 0.284
O 0.969 0.879 0.019
O 0.600 0.083 0.156
O 0.349 0.582 0.186
O 0.640 0.426 0.358
Mn has 4 to 6 O at 1.84–2.33 Å (uncounted ones from 2.29); V has 5 or 6 O at 1.68–2.14 Å (uncounted ones from 2.23); Sb has 4 to 6 O at 1.85–2.32 Å.
Volume 11.71 Å³/atom. Energy +123.8 meV/atom.

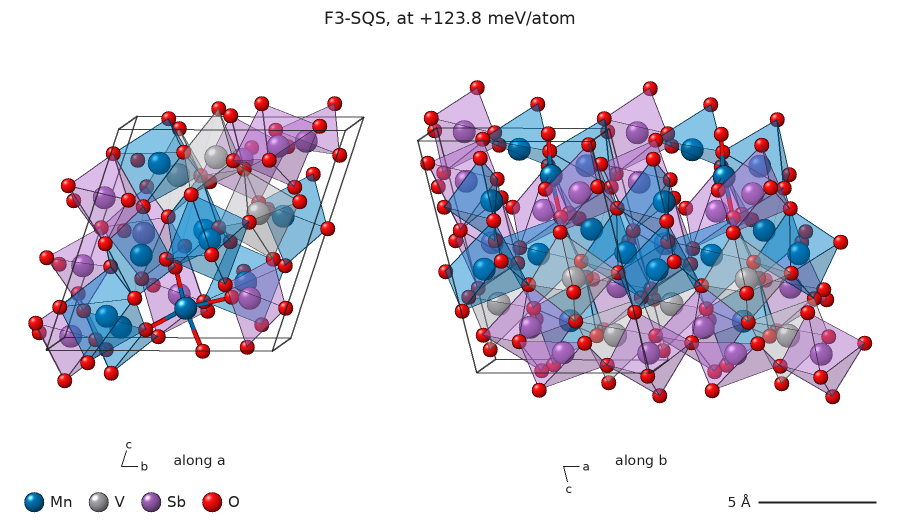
F3-SQS, at +123.8 meV/atom, seen along a (left) and along b (right), with its conventional cell outlined. Polyhedra are drawn round Mn, V and Sb where four to nine neighbours enclose it.

## Competing phases

226 phases of these elements were relaxed in the same potential. They are known or predicted structures, some with an element swapped. The lowest mixture of them with the composition Mn3VSb3O13, by shares of the atoms, with formation energies in eV per atom:
0.3250 of Mn3V2O8 (Cmce), -2.2964
0.6750 of MnSb2O6 (P321), -1.7750
The mixture's formation energy is -1.9445 and that of the lowest state of Mn3VSb3O13 is -1.8771 eV per atom, so the crystal lies 67.4 meV/atom above the mixture at 0 K, without zero-point energy. At 0 K in this potential, Mn3VSb3O13 is unstable against decomposition into Mn3V2O8 and MnSb2O6. A competing phase that the list lacks would raise that height.

Other phases, with the space group that each started in, its formation energy in eV per atom and its height in meV per atom above that mixture's plane, which isn't unique, as the mixture has fewer phases than elements:
VSbO4 (I41md) -2.068, 0
MnSb2O4 (P42/mbc) -1.648, 0
Mn5SbO8 (R-3m) -1.978, +4
MnVSbO5 (P-1) -2.060, +9
MnSb2O6 (P42/mnm) -1.764, +11
V9Sb7O32 (P-1) -2.114, +12
Mn5VO8 (C2/m) -2.166, +15
MnVO3 (R-3) -2.333, +16
Mn2Sb2O7 (P3121) -1.810, +19
MnV2O4 (Fd-3m) -2.427, +20
VSb2O5 (Pnma) -1.854, +20
VSbO4 (Cmmm) -2.048, +20
VSb2O5 (C2/c) -1.854, +21
Mn3V3O8 (C2/m) -2.334, +24
MnVSbO6 (Pbcn) -2.061, +25
MnSb2O6 (P-31m) -1.748, +27
Sb2O3 (Fd-3m) -1.452, +27
Mn5V4O12 (C2/c) -2.301, +28
Mn7V5O16 (P-1) -2.285, +29
V2SbO6 (P42/mnm) -2.194, +29
Mn2VO4 (C2/c) -2.240, +29
Mn2Sb2O7 (Fd-3m) -1.799, +30
Mn3O4 (I41/amd) -2.063, +30
Mn2VO4 (P-1) -2.238, +32
Mn2V2O7 (P-1) -2.304, +33
Mn2VO4 (Imma) -2.237, +33
Sb2O3 (Pccn) -1.446, +33
Mn2V3O8 (C2/m) -2.358, +34
Mn2V2O7 (C2) -2.301, +36
Mn2V2O7 (C2/m) -2.301, +36
Mn2V2O7 (P-1) -2.301, +36
Mn3O4 (I41/a) -2.055, +38
SbO2 (C2/c) -1.560, +42
SbO2 (Pna21) -1.555, +47
SbO2 (Pnna) -1.551, +51
V3O5 (P21/c) -2.521, +52
Mn3O4 (C2/m) -2.040, +53
V3O5 (C2/c) -2.520, +53
V3O5 (C2/c) -2.519, +54
MnVO3 (Pnma) -2.295, +54
MnV2O4 (R3m) -2.392, +55
Sb2O3 (P21/c) -1.424, +55
MnVO3 (P1) -2.292, +57
MnSbO4 (Cmmm) -1.804, +58
V4O7 (P-1) -2.503, +59
MnV2O5 (Cmcm) -2.358, +60
V5O9 (P-1) -2.494, +62
V5O9 (P-1) -2.493, +63
Sb2O3 (P212121) -1.416, +63
MnO (Fm-3m) -2.009, +63
MnO (Pmmn) -2.009, +63
V6O11 (P-1) -2.483, +69
V6O11 (P-1) -2.481, +71
MnSbO4 (I41md) -1.790, +72
V2O3 (C2/c) -2.523, +74
V7O13 (P-1) -2.475, +74
V8O15 (P-1) -2.472, +75
Mn3O4 (Pbcm) -2.017, +76
V9O17 (P-1) -2.468, +78
MnV2O6 (C2/m) -2.317, +79
V9O17 (P-1) -2.467, +79
V2O3 (Ia-3) -2.516, +81
Sb4O7 (P-1) -1.462, +84
VSbO4 (Pnna) -1.983, +85
MnV2O4 (Pnma) -2.360, +87
Mn9O10 (P-1) -1.991, +88
Mn2VO5 (C2/c) -2.175, +89
Mn10O11 (P-1) -1.990, +89
Mn17O18 (P-1) -1.985, +91
Mn2O3 (Pbca) -2.008, +93
VO2 (P21/c) -2.441, +93
MnV2O6 (C2/c) -2.299, +97
Mn2O3 (Ia-3) -2.004, +97
VO2 (P42/mnm) -2.432, +101
Mn2VO4 (R3m) -2.167, +103
Mn10O11 (P-1) -1.971, +108
MnO (P63mc) -1.961, +111
MnV3O8 (Cm) -2.314, +116
V6O13 (P21/c) -2.397, +120
V6O13 (C2/m) -2.395, +122
V6O13 (P21/c) -2.395, +122
MnO (I-4m2) -1.949, +123
V6O11 (Cmcm) -2.424, +128
Mn2O3 (C2/c) -1.968, +134
MnVO4 (Imma) -2.193, +134
V6O13 (Fmmm) -2.383, +134
V4O9 (Pnma) -2.368, +142
V5O8 (C2/m) -2.436, +147
Mn5O8 (C2/m) -1.955, +151
V2Sb4O11 (P1) -1.744, +151
MnV5O12 (C2) -2.313, +152
MnSbO4 (C2221) -1.708, +154
V3O7 (C2/c) -2.345, +157
V2O3 (C2/m) -2.439, +158
Mn2SbO6 (P42/mnm) -1.785, +163
MnV3O6 (Immm) -2.308, +165
MnVO4 (Cmcm) -2.159, +168
MnVO4 (C2/m) -2.159, +168
V3O7 (I4/mmm) -2.333, +169
V3O7 (Pmmn) -2.328, +175
MnSb2O3 (C2/m) -1.377, +176
Sb6O13 (P21/m) -1.456, +178
Sb6O13 (Imm2) -1.456, +178
Mn2O3 (R-3c) -1.921, +181
Mn3V6O11 (P-3m1) -2.262, +196
V7Sb3O24 (R3) -2.051, +199
V2O5 (Pmmn) -2.285, +203
Mn6SbO12 (R-3) -1.821, +208
V2O5 (P21/m) -2.278, +210
Mn3O5 (P-1) -1.897, +212
Mn3O5 (C2/c) -1.896, +213
MnV3O8 (P1) -2.214, +216
Sb2O5 (C2/c) -1.471, +219
VSbO5 (C2/c) -1.866, +224
Mn2VO6 (P42/mnm) -2.030, +229
V5O12 (P1) -2.261, +235
Mn5O8 (F-43m) -1.868, +238
Mn4O7 (P-1) -1.874, +238
Mn5O8 (R-3m) -1.867, +239
Mn7O12 (Im-3) -1.864, +246
V2O5 (Pnma) -2.242, +247
V3O4 (Fd-3m) -2.373, +251
VSb4O12 (P1) -1.585, +254
V5O12 (P21/c) -2.242, +255
V5O12 (C2) -2.238, +259
V3O4 (Pbcm) -2.364, +260
MnSbO2 (R-3m) -1.416, +267
Mn5O9 (P-1) -1.842, +272
Mn6O11 (P-1) -1.834, +281
Mn3SbO8 (P63mc) -1.710, +281
MnV4O12 (P1) -2.139, +284
VSbO2 (R-3m) -1.706, +286
V5O12 (C2) -2.208, +288
MnSb4O12 (P1) -1.477, +289
Mn7O13 (P-1) -1.826, +290
Mn3VO8 (P63mc) -1.911, +313
MnV4O12 (C2) -2.108, +316
MnO2 (Pnnm) -1.793, +328
MnO2 (P42/mnm) -1.793, +328
Mn6O11 (P63/mmc) -1.785, +330
MnO2 (C2/m) -1.785, +336
MnO2 (Pnma) -1.781, +340
Mn15O28 (P-1) -1.774, +342
Sb (R-3m) 0.000, +369
Mn5VO12 (C2/m) -1.812, +378
Sb (Pmma) 0.044, +413
Sb (Pm-3m) 0.044, +413
MnV2O7 (P-1) -1.965, +413
MnSbO (Pmma) -1.048, +457
Sb3O8 (P2/c) -1.245, +469
VO3 (C2/m) -1.978, +477
VO (Pm-3m) -2.125, +566
MnV2O8 (Pnma) -1.763, +601
MnSb3 (Im-3) -0.017, +742
MnSb2 (Pnnm) -0.066, +821
VSb4 (C2/c) 0.022, +950
Mn2VO9 (Cmc21) -1.261, +987
MnSb (P63/mmc) -0.159, +988
MnSb (P63/mmc) -0.159, +988
Mn8O21 (P-1) -1.142, +995
Mn27Sb26 (P1) -0.147, +1015
Mn14Sb13 (C2/c) -0.136, +1040
MnSb (Fm-3m) -0.061, +1086
VSb2 (C2/m) -0.182, +1119
VSb2 (I4/mcm) -0.157, +1143
Mn5Sb4 (P-6m2) -0.090, +1144
Mn4Sb3 (C2/m) -0.103, +1155
Mn5Sb4 (I4/m) -0.071, +1163
MnO3 (Imma) -0.938, +1207
Mn3Sb2 (C2/m) -0.086, +1217
Mn3Sb2 (R-3m) -0.048, +1255
VSb2 (Pnnm) -0.045, +1256
Mn2O7 (P21/c) -0.839, +1315
Mn2Sb (P4/nmm) -0.085, +1321
V3Sb4 (C2/m) -0.180, +1387
Mn3Sb (Cmcm) -0.050, +1486
Mn3Sb (P63/mmc) -0.003, +1533
Mn3Sb (I-4) 0.043, +1579
VSb (Pnma) -0.182, +1585
VSb (P63/mmc) -0.102, +1664
V5Sb4 (I4/m) -0.212, +1710
MnVSb (F-43m) -0.069, +1750
V3Sb2 (R-3m) -0.225, +1821
V4Sb3 (C2/m) -0.137, +1829
V4Sb3 (Cmcm) -0.099, +1867
Mn (I-43m) 0.000, +1925
Mn (P4132) 0.033, +1958
Mn (Fm-3m) 0.045, +1970
V5Sb3 (Pnma) -0.141, +1975
V2Sb (I4/mmm) -0.193, +2040
V3Sb (Pm-3n) -0.301, +2165
Mn3V (Fm-3m) -0.047, +2188
O2 (C2/m) 0.000, +2219
O2 (P41212) 0.003, +2222
Mn5V3 (Cmmm) -0.145, +2244
Mn2V (I4/mmm) -0.073, +2265
Mn2V (P63/mmc) -0.031, +2308
MnV (Pm-3m) -0.237, +2308
Mn3V (P63/mmc) 0.127, +2362
Mn2V3 (P4/mmm) -0.196, +2472
Mn3V5 (P4/mmm) -0.204, +2496
V8O (P42/mnm) -0.535, +2524
MnV2 (I4/mmm) -0.187, +2564
MnV3 (Immm) -0.132, +2722
MnV3 (Fm-3m) -0.106, +2749
MnV3 (Pm-3n) -0.063, +2792
Mn2V9 (C2/m) -0.093, +2846
Mn3V13 (Amm2) -0.080, +2852
MnV5 (C2/m) -0.084, +2874
Mn2V13 (P-1) -0.064, +2934
MnV8 (I4/mmm) -0.053, +2974
MnV10 (C2/m) -0.042, +3010
MnV14 (P-1) -0.030, +3051
MnV15 (Cmmm) -0.026, +3060
V (Im-3m) 0.000, +3164
V (Fm-3m) 0.234, +3398
V (P63/mmc) 0.262, +3426

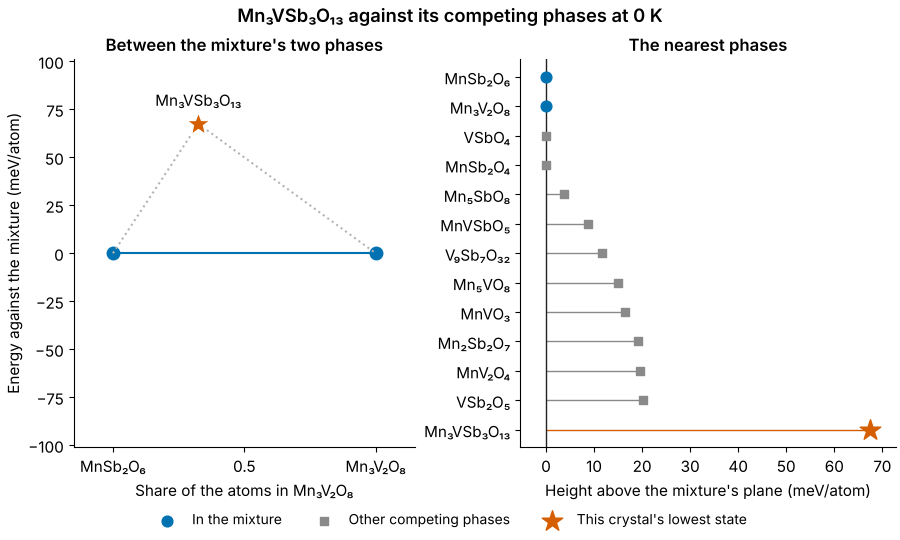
At 0 K the lowest state of Mn3VSb3O13 lies 67.4 meV/atom above the lowest mixture of the competing phases that were tried, which by shares of the atoms is 68% MnSb2O6 and 32% Mn3V2O8. On the right, the lowest form of each nearby phase is set against a plane through the mixture's energies. With fewer phases than elements that plane isn't unique, so the other phases' heights depend on its choice.

## The polymorphs against temperature

A polymorph is one ordered structure, or one framework with all its orderings, and states of nearly the same structure count as one. Its free energy is its static energy, with the free energy of its own orderings if it has any, plus harmonic vibrations, which for a framework are interpolated between those of up to three orderings. The symmetry copies of a framework's lowest ordering don't count as entropy in it, though some may remain where its symmetry wasn't found. Polymorphs don't mix: at each temperature the crystal takes the one of lowest free energy. The harmonic estimate flatters floppy frameworks, above all when hot, and knows nothing of melting. Orderings are worked out for only a few frameworks at most, so any other polymorph has no entropy of mixing, and its free energy is an upper bound.

The polymorphs in order of free energy at 300 K, with the space group (at a tolerance of its own, so it can differ from the other tables') and the volume in Å³/atom of the lowest state, and the energy in meV per atom above the products: static, and then the free energy at 100, 300, 600 and 900 K:
F3, P1, 11.58: +67.6; +68.1, +68.8, +70.0, +71.3 (orderings of one framework)
F1, P-1, 11.57: +70.0; +70.2, +70.5, +71.0, +71.3 (orderings of one framework)
S10, P1, 12.30: +75.8; +74.3, +72.6, +69.6, +66.6
F2, P1, 11.74: +73.6; +73.2, +72.8, +72.1, +71.3 (orderings of one framework)
S119, P1, 12.50: +83.3; +81.4, +78.6, +74.0, +69.3 (soft modes, so its free energy is rough)
S65, P1, 11.92: +78.3; +79.1, +78.9, +76.6, +74.3 (its lowest state is S28)
S111, P1, 12.30: +83.1; +81.5, +79.8, +76.8, +73.7
S94, P1, 11.83: +82.5; +81.2, +80.1, +78.3, +76.4
S50, P1, 11.57: +80.4; +80.5, +80.6, +80.8, +81.1
S67, P1, 12.19: +81.6; +81.3, +80.7, +79.7, +78.7
S102, P1, 12.24: +82.8; +82.2, +81.1, +79.4, +75.5 (soft modes, so its free energy is rough)
S101, P1, 12.18: +82.8; +82.7, +82.0, +81.1, +80.2
S237, P1, 12.19: +87.2; +85.6, +84.0, +81.2, +78.4
S510, P1, 12.56: +92.4; +90.5, +87.8, +83.4, +78.9 (its lowest state is S509; soft modes, so its free energy is rough)

Would Mn3VSb3O13 split into other compounds? At each temperature in K, its lowest polymorph, that polymorph's free energy in meV per atom above the products', so that it splits where this is positive, and the reaction:
0 (static): S1, +67.4; 2 Mn3VSb3O13 → Mn3V2O8 + 3 MnSb2O6
100: F3, +68.1; 2 Mn3VSb3O13 → Mn3V2O8 + 3 MnSb2O6
200: F3, +68.4; 2 Mn3VSb3O13 → Mn3V2O8 + 3 MnSb2O6
300: F3, +68.8; 2 Mn3VSb3O13 → Mn3V2O8 + 3 MnSb2O6
450: F3, +69.4; 2 Mn3VSb3O13 → Mn3V2O8 + 3 MnSb2O6
600: S10, +69.6; 2 Mn3VSb3O13 → Mn3V2O8 + 3 MnSb2O6
750: S10, +68.1; 2 Mn3VSb3O13 → Mn3V2O8 + 3 MnSb2O6
900: S10, +66.6; 2 Mn3VSb3O13 → Mn3V2O8 + 3 MnSb2O6

In this potential, at 100, 200, 300, 450, 600, 750 and 900 K Mn3VSb3O13 is unstable, and would split into Mn3V2O8 and MnSb2O6. The products are the lowest mixture of the competing phases at each temperature, as ordered harmonic solids or ideal gases at 1 bar. There are no liquids, so a temperature at which a gas appears is rough. They form no solid solutions, which flatters a hot crystal. Nothing here says how fast it would split.

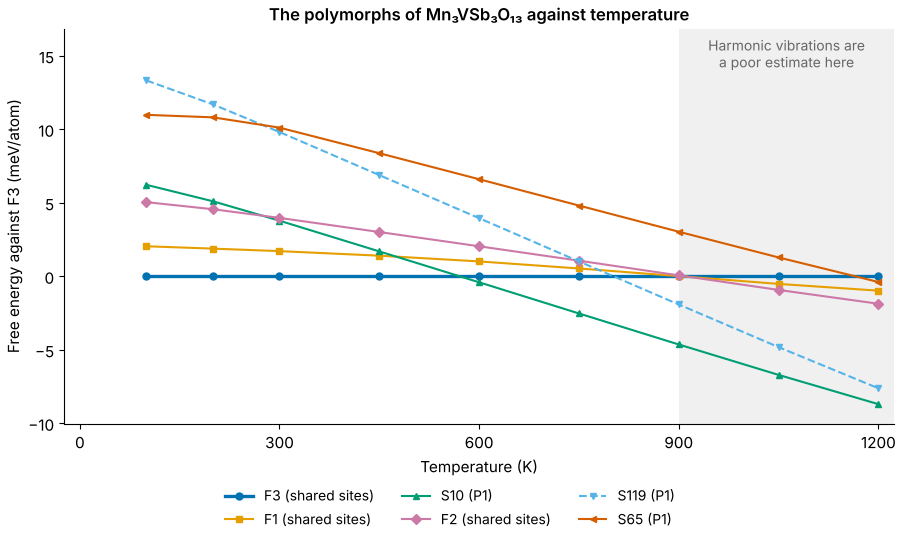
The free energies of the 6 polymorphs that come nearest to the lowest at some temperature up to 900 K, each with harmonic vibrations and any orderings of its own. The lowest is F3 from 100 to 450 K and S10 from 600 to 900 K. The next is F1 at 300 K, 1.7 meV/atom higher, and S119 at 900 K, 2.7 meV/atom higher. Dashed lines are rough: S119 owes much to soft modes, where the harmonic estimate is poor.

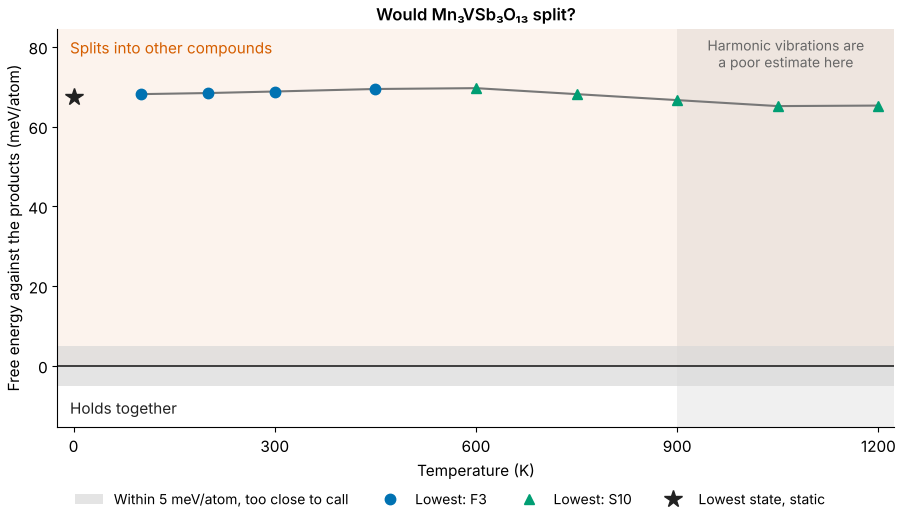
The free energy of the lowest polymorph against the lowest products at each temperature, in the learned potential with harmonic vibrations on both sides. It lies at +68.8 meV/atom at 300 K and +66.6 at 900 K. The products are Mn3V2O8 and MnSb2O6 at 300 K, and the same at 900 K. By 1200 K they are Mn2Sb2O7, Mn2V2O7 and MnSb2O6. They form no solid solutions, and nothing is allowed to melt.
